# Permittivity and Born charges: Mn3VSb3O13, polymorph F3

The nominal charges in Mn3VSb3O13 are Mn +2, V +5, Sb +5 and O -2.

The state of this polymorph that was run is F3-1.

## The electrons' response

A steady field polarises the electrons while the nuclei stay where they are. Density-functional perturbation theory gives that response, local fields included, here in HSE06 in our DFT code, starting from a mesh of 4×4×3 k-points. The cell is the one that was relaxed for the vibrations, in r²SCAN+rVV10 with a Hubbard U of 4.57 eV on Mn and 5.28 eV on V, and the axes are its Cartesian ones. The gap in this run is 2.35 eV.

It printed the following, with the sites numbered from 0 in the order O1, O2, O3, O4, O5, O6, O7, O8, O9, O10, O11, O12, O13, V1, Mn1, Mn2, Mn3, Sb1, Sb2, Sb3.

```
  ε∞ (high-frequency dielectric tensor):
        4.328610     0.007402    -0.112943
        0.007391     4.191025     0.085069
       -0.112933     0.085051     4.247760
  Born effective charges Z* (e; rows j = field, columns β = displacement):
    site 0:
        -1.11735    0.01214    0.06029
        -0.15374   -2.05421   -0.42578
        -0.02193   -0.52195   -2.62860
    site 1:
        -2.73768   -0.09997    0.97213
        -0.05128   -2.17462    0.57919
         0.75354    0.49451   -1.50569
    site 2:
        -2.18663    0.24828   -0.80241
         0.19001   -1.83448   -0.13132
        -0.96373   -0.14613   -2.53771
    site 3:
        -1.92810   -0.25913   -0.25940
        -0.24504   -2.31391    0.33326
        -0.38118    0.29871   -2.07625
    site 4:
        -2.96632    0.04573    1.17144
         0.18534   -1.31419    0.10732
         1.17198    0.16261   -1.67742
    site 5:
        -2.30086    0.03627    0.46613
        -0.16846   -1.77108   -0.16901
         0.40402   -0.35449   -2.51549
    site 6:
        -1.85161   -0.21687   -0.08261
        -0.25362   -2.31376    0.33002
        -0.38111    0.31862   -2.13210
    site 7:
        -1.84173   -0.37018    0.41592
        -0.34100   -2.35266   -0.47227
         0.37749   -0.32059   -2.06299
    site 8:
        -1.94373    0.93803   -0.49580
         0.84741   -3.07590   -0.24918
        -0.26974   -0.15703   -1.60313
    site 9:
        -2.32032    0.11019    1.03271
         0.32687   -1.63574    0.02221
         1.16332    0.08674   -2.56441
    site 10:
        -2.48026   -0.34651   -0.64412
        -0.49259   -1.99298    0.30540
        -0.35796    0.27163   -2.09233
    site 11:
        -1.83941   -0.46023    0.33987
        -0.28774   -2.34669   -0.43611
         0.33981   -0.28294   -2.04924
    site 12:
        -2.08780    0.27206   -0.93163
         0.08560   -1.69550   -0.32887
        -1.07335   -0.12695   -2.38629
    site 13:
         4.20498   -0.46753   -0.86673
        -0.13485    4.20875    0.48125
        -0.40060    0.56575    3.66773
    site 14:
         2.86883    0.21540   -0.20256
         0.06713    2.60374   -0.10441
        -0.21098   -0.06690    2.40832
    site 15:
         4.70769    0.04064    0.64155
        -0.14318    2.64216   -0.03215
         0.02157    0.27424    3.06992
    site 16:
         2.40592   -0.01806   -0.10703
         0.05718    2.60824   -0.09965
        -0.30421   -0.06459    2.56455
    site 17:
         4.56823    0.88971   -0.30966
         0.48401    4.79863   -0.02841
        -0.44003   -0.38516    5.42788
    site 18:
         4.32478   -0.36083   -0.13862
         0.03913    4.99468    0.22164
         0.29416   -0.02854    5.36863
    site 19:
         4.52137   -0.20913   -0.25948
        -0.01120    5.01952    0.09686
         0.27892   -0.01753    5.32462
  Z* charge neutrality: 1.713e-4 e pre-enforcement
```

The principal values of the electronic permittivity ε∞ are 4.102, 4.248 and 4.417, with a mean of 4.256. Their square roots, 2.025, 2.061 and 2.102, are the refractive indices well below the gap and above the vibrations.

The log of the vibrations tells of the spins and the U.

With spin, this code has no perturbation theory for an electric field in r²SCAN, so that is in the hybrid HSE06, without a U, on the same structure and in the same spin order.

## Born charges

A Born charge Z*(αβ) is the dipole along α that appears for each Å that the atom moves along β, which is also the force along β in a field along α. The charges have to sum to zero over the cell. Our DFT code's raw ones missed that by 0.00017 e, which it took off itself. The printed tensors come to the following in e, for one atom of each site:

| Site | Atoms | Mean | Principal values of the symmetric part |
| --- | --- | --- | --- |
| O1 | 1 | -1.933 | -2.90 -1.79 -1.11 |
| O2 | 1 | -2.139 | -3.28 -2.24 -0.90 |
| O3 | 1 | -2.186 | -3.26 -1.97 -1.33 |
| O4 | 1 | -2.106 | -2.53 -2.30 -1.48 |
| O5 | 1 | -1.986 | -3.66 -1.39 -0.91 |
| O6 | 1 | -2.196 | -2.88 -2.09 -1.62 |
| O7 | 1 | -2.099 | -2.56 -2.19 -1.54 |
| O8 | 1 | -2.086 | -2.64 -2.34 -1.28 |
| O9 | 1 | -2.208 | -3.57 -1.97 -1.09 |
| O10 | 1 | -2.173 | -3.55 -1.73 -1.24 |
| O11 | 1 | -2.189 | -2.87 -2.32 -1.37 |
| O12 | 1 | -2.078 | -2.62 -2.29 -1.33 |
| O13 | 1 | -2.057 | -3.25 -1.83 -1.09 |
| V1 | 1 | 4.027 | 3.16 3.91 5.01 |
| Mn1 | 1 | 2.627 | 2.33 2.54 3.01 |
| Mn2 | 1 | 3.473 | 2.60 3.05 4.77 |
| Mn3 | 1 | 2.526 | 2.26 2.57 2.75 |
| Sb1 | 1 | 4.932 | 3.97 5.01 5.81 |
| Sb2 | 1 | 4.896 | 4.28 5.02 5.39 |
| Sb3 | 1 | 4.955 | 4.50 5.04 5.33 |

The mean Born charges are -2.11 on O (nominally -2), +4.03 on V (nominally +5), +2.88 on Mn (nominally +2) and +4.93 on Sb (nominally +5). A Born charge differs from the ion's own charge because electrons shift along the bonds as their lengths change. The nominal charges are only those assumed for the formula, and needn't be the ions' own.

## The lattice's part

In a slow field the ions move too, along the modes that were calculated for the vibrations at Γ. A mode with the mass-weighted eigenvector e has the dipole p(α) = Σ Z*(αβ) e(β)/√m, summed over the atoms, and adds 4π(e²/4πε₀) p(α) p(β)/(V ω²) to the permittivity, where e²/4πε₀ = 14.400 eV Å.

For the mode that adds most, at 274 cm⁻¹ (A), |p|² is 0.61136 e²/amu, ω² is 0.27540 eV/Å²/amu and V is 236.74 Å³. So it adds 4π × 14.400 × 0.61136/(236.74 × 0.27540) = 1.697 to the trace, or 0.566 to the mean. All the real modes that carry a dipole follow.

| cm⁻¹ | Symmetry | Dipole p (e/√amu) | Δε xx | yy | zz | yz | xz | xy | Mean |
| --- | --- | --- | --- | --- | --- | --- | --- | --- | --- |
| 93.6 | A | -0.1812 -0.0075 -0.1332 | 0.779 | 0.001 | 0.421 | 0.024 | 0.573 | 0.032 | 0.400 |
| 112.7 | A | 0.0475 -0.0245 0.0325 | 0.037 | 0.010 | 0.017 | -0.013 | 0.025 | -0.019 | 0.021 |
| 120.2 | A | -0.1540 0.0165 -0.1429 | 0.341 | 0.004 | 0.294 | -0.034 | 0.317 | -0.037 | 0.213 |
| 140.0 | A | 0.0616 -0.0886 -0.0478 | 0.040 | 0.083 | 0.024 | 0.045 | -0.031 | -0.058 | 0.049 |
| 151.3 | A | -0.0378 0.0871 0.0136 | 0.013 | 0.069 | 0.002 | 0.011 | -0.005 | -0.030 | 0.028 |
| 157.0 | A | -0.0634 0.2869 0.2995 | 0.034 | 0.694 | 0.757 | 0.725 | -0.160 | -0.154 | 0.495 |
| 166.9 | A | 0.2141 -0.2388 0.0634 | 0.342 | 0.425 | 0.030 | -0.113 | 0.101 | -0.381 | 0.266 |
| 183.3 | A | -0.0777 -0.0651 -0.0530 | 0.037 | 0.026 | 0.017 | 0.021 | 0.025 | 0.031 | 0.027 |
| 187.7 | A | -0.0123 -0.0170 -0.0163 | 0.001 | 0.002 | 0.002 | 0.002 | 0.001 | 0.001 | 0.001 |
| 196.3 | A | -0.1821 -0.0794 0.1070 | 0.179 | 0.034 | 0.062 | -0.046 | -0.105 | 0.078 | 0.092 |
| 203.1 | A | 0.1233 0.0121 0.1235 | 0.077 | 0.001 | 0.077 | 0.008 | 0.077 | 0.007 | 0.051 |
| 209.8 | A | -0.0958 -0.0304 0.1114 | 0.043 | 0.004 | 0.059 | -0.016 | -0.050 | 0.014 | 0.035 |
| 216.5 | A | 0.4082 -0.3715 0.1259 | 0.739 | 0.612 | 0.070 | -0.207 | 0.228 | -0.672 | 0.474 |
| 227.2 | A | -0.1546 -0.2203 0.0025 | 0.096 | 0.195 | 0.000 | -0.002 | -0.002 | 0.137 | 0.097 |
| 228.0 | A | 0.2009 -0.1922 -0.1726 | 0.161 | 0.148 | 0.119 | 0.133 | -0.139 | -0.154 | 0.143 |
| 238.6 | A | -0.0339 0.1262 0.1397 | 0.004 | 0.058 | 0.071 | 0.064 | -0.017 | -0.016 | 0.045 |
| 268.4 | A | -0.3685 0.0335 -0.2721 | 0.392 | 0.003 | 0.214 | -0.026 | 0.289 | -0.036 | 0.203 |
| 273.7 | A | -0.3688 -0.0218 0.6891 | 0.377 | 0.001 | 1.318 | -0.042 | -0.705 | 0.022 | 0.566 |
| 281.2 | A | -0.0347 0.2114 0.0197 | 0.003 | 0.117 | 0.001 | 0.011 | -0.002 | -0.019 | 0.041 |
| 287.5 | A | 0.1545 -0.1410 0.0684 | 0.060 | 0.050 | 0.012 | -0.024 | 0.027 | -0.055 | 0.041 |
| 290.3 | A | -0.0886 0.2404 0.0505 | 0.019 | 0.143 | 0.006 | 0.030 | -0.011 | -0.053 | 0.056 |
| 299.3 | A | -0.3037 0.0960 -0.0187 | 0.214 | 0.021 | 0.001 | -0.004 | 0.013 | -0.068 | 0.079 |
| 300.1 | A | -0.3013 0.1270 -0.1718 | 0.210 | 0.037 | 0.068 | -0.050 | 0.120 | -0.088 | 0.105 |
| 320.8 | A | -0.2374 -0.2197 0.6977 | 0.114 | 0.097 | 0.983 | -0.309 | -0.334 | 0.105 | 0.398 |
| 323.5 | A | -0.1069 0.4509 0.1557 | 0.023 | 0.404 | 0.048 | 0.139 | -0.033 | -0.096 | 0.158 |
| 327.4 | A | 0.2125 -0.4340 0.2842 | 0.088 | 0.365 | 0.157 | -0.239 | 0.117 | -0.179 | 0.203 |
| 340.9 | A | 0.3779 0.2305 -0.3145 | 0.255 | 0.095 | 0.177 | -0.130 | -0.213 | 0.156 | 0.176 |
| 356.1 | A | -0.2383 0.0159 -0.1358 | 0.093 | 0.000 | 0.030 | -0.004 | 0.053 | -0.006 | 0.041 |
| 363.0 | A | 0.1941 0.5860 -0.0560 | 0.059 | 0.542 | 0.005 | -0.052 | -0.017 | 0.179 | 0.202 |
| 385.3 | A | -0.5668 0.4607 0.1589 | 0.450 | 0.297 | 0.035 | 0.103 | -0.126 | -0.366 | 0.261 |
| 392.0 | A | -0.3218 -0.4993 -0.0843 | 0.140 | 0.337 | 0.010 | 0.057 | 0.037 | 0.217 | 0.162 |
| 406.8 | A | 0.0650 -0.8023 -0.0394 | 0.005 | 0.808 | 0.002 | 0.040 | -0.003 | -0.066 | 0.272 |
| 410.2 | A | 0.0222 0.3408 0.0965 | 0.001 | 0.143 | 0.012 | 0.041 | 0.003 | 0.009 | 0.052 |
| 438.7 | A | 0.2614 0.5672 0.0932 | 0.074 | 0.347 | 0.009 | 0.057 | 0.026 | 0.160 | 0.144 |
| 443.3 | A | -0.2151 -0.2749 -0.5250 | 0.049 | 0.080 | 0.291 | 0.153 | 0.119 | 0.063 | 0.140 |
| 455.1 | A | -0.3050 0.0706 -0.5589 | 0.093 | 0.005 | 0.313 | -0.040 | 0.171 | -0.022 | 0.137 |
| 473.1 | A | -0.2435 0.5816 0.2107 | 0.055 | 0.314 | 0.041 | 0.114 | -0.048 | -0.131 | 0.137 |
| 487.8 | A | 0.0109 -0.8714 -0.5804 | 0.000 | 0.663 | 0.294 | 0.442 | -0.006 | -0.008 | 0.319 |
| 506.7 | A | 0.4666 0.0419 0.9147 | 0.176 | 0.001 | 0.677 | 0.031 | 0.345 | 0.016 | 0.285 |
| 520.0 | A | -0.4421 -0.0283 0.2508 | 0.150 | 0.001 | 0.048 | -0.005 | -0.085 | 0.010 | 0.066 |
| 525.2 | A | -0.1720 -0.2658 0.3665 | 0.022 | 0.053 | 0.101 | -0.073 | -0.047 | 0.034 | 0.059 |
| 532.9 | A | -0.8052 -0.1717 -0.0519 | 0.475 | 0.022 | 0.002 | 0.007 | 0.031 | 0.101 | 0.166 |
| 536.9 | A | -0.0109 0.2969 0.0386 | 0.000 | 0.064 | 0.001 | 0.008 | 0.000 | -0.002 | 0.022 |
| 546.1 | A | 0.2861 0.2722 -0.7409 | 0.057 | 0.052 | 0.383 | -0.141 | -0.148 | 0.054 | 0.164 |
| 572.7 | A | -0.7628 0.2279 0.2464 | 0.369 | 0.033 | 0.038 | 0.036 | -0.119 | -0.110 | 0.147 |
| 579.6 | A | 0.6079 0.1148 -0.2914 | 0.229 | 0.008 | 0.053 | -0.021 | -0.110 | 0.043 | 0.096 |
| 602.8 | A | -0.1506 -0.5639 0.0182 | 0.013 | 0.182 | 0.000 | -0.006 | -0.002 | 0.049 | 0.065 |
| 619.9 | A | -0.4673 -0.2504 -0.5539 | 0.118 | 0.034 | 0.166 | 0.075 | 0.140 | 0.063 | 0.106 |
| 632.3 | A | -0.3233 0.3409 -0.5110 | 0.054 | 0.060 | 0.136 | -0.091 | 0.086 | -0.057 | 0.083 |
| 647.8 | A | -0.5042 0.2759 0.0910 | 0.126 | 0.038 | 0.004 | 0.012 | -0.023 | -0.069 | 0.056 |
| 672.1 | A | -0.2049 -0.2077 -0.0126 | 0.019 | 0.020 | 0.000 | 0.001 | 0.001 | 0.020 | 0.013 |
| 689.5 | A | 0.0665 0.0612 -0.0972 | 0.002 | 0.002 | 0.004 | -0.003 | -0.003 | 0.002 | 0.003 |
| 705.1 | A | -0.1215 0.1614 -0.6855 | 0.006 | 0.011 | 0.196 | -0.046 | 0.035 | -0.008 | 0.071 |
| 716.7 | A | 0.1523 0.0415 -0.2779 | 0.009 | 0.001 | 0.031 | -0.005 | -0.017 | 0.003 | 0.014 |
| 748.5 | A | -0.4540 -0.0962 0.2104 | 0.076 | 0.003 | 0.016 | -0.008 | -0.035 | 0.016 | 0.032 |
| 774.7 | A | 0.4445 0.1680 -0.0849 | 0.068 | 0.010 | 0.002 | -0.005 | -0.013 | 0.026 | 0.027 |
| 871.4 | A | 0.8315 0.0921 -0.4562 | 0.189 | 0.002 | 0.057 | -0.011 | -0.104 | 0.021 | 0.083 |

With ε∞, the static permittivity is:

```
12.186  -1.281   0.134
-1.281  12.027   0.707
 0.134   0.707  12.214
```

Its principal values are 10.59, 12.32 and 13.52, with a mean of 12.14, of which the lattice gives 65%. It is the value at fixed cell shape, harmonic and at 0 K.

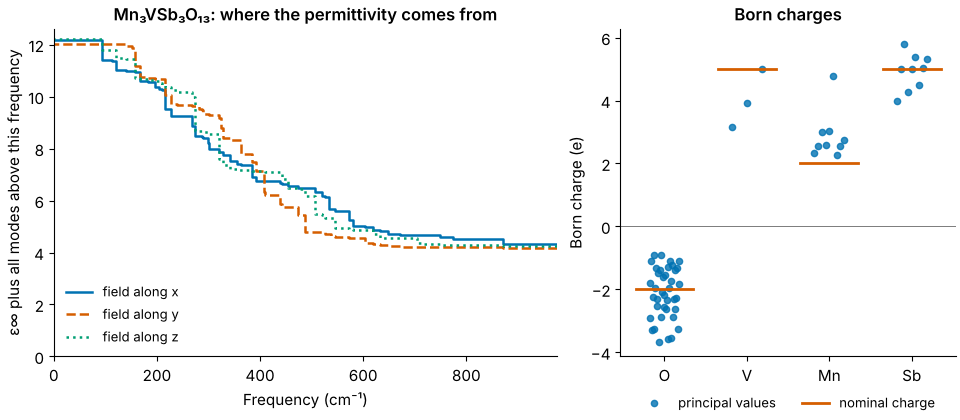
Left: the diagonal entries of the permittivity of polymorph F3 of Mn3VSb3O13, as ε∞ plus what each real polar mode adds, summed from the highest mode down, so that they reach the static values at zero frequency. Right: the three principal values of the Born charge of each site, by element.

## Longitudinal modes

A long longitudinal wave of polarisation carries its own field, which stiffens it. For a wave along the unit vector q, the dynamical matrix gains 4π(e²/4πε₀) (q·p)(q·p)′/(V q·ε∞·q) between any two polar modes. The table has the polar modes' frequencies in cm⁻¹, in order, without that field and for waves along each axis. A row needn't be one mode throughout, since the field mixes them.

| No field | q along x | q along y | q along z |
| --- | --- | --- | --- |
| 93.6 | 96.3 | 93.6 | 95.1 |
| 112.7 | 112.9 | 112.8 | 112.8 |
| 120.2 | 121.9 | 120.2 | 121.5 |
| 140.0 | 140.3 | 140.4 | 140.1 |
| 151.3 | 151.3 | 151.5 | 151.3 |
| 157.0 | 157.2 | 160.0 | 161.6 |
| 166.9 | 169.1 | 170.6 | 167.3 |
| 183.3 | 183.6 | 183.5 | 183.4 |
| 187.7 | 187.7 | 187.8 | 187.8 |
| 196.3 | 197.4 | 196.6 | 196.8 |
| 203.1 | 203.6 | 203.2 | 203.7 |
| 209.8 | 210.0 | 209.9 | 210.3 |
| 216.5 | 221.7 | 220.4 | 217.1 |
| 227.2 | 227.5 | 227.7 | 227.2 |
| 228.0 | 231.9 | 232.0 | 228.9 |
| 238.6 | 238.7 | 239.7 | 239.2 |
| 268.4 | 270.4 | 268.5 | 269.0 |
| 273.7 | 279.5 | 273.7 | 281.2 |
| 281.2 | 281.3 | 282.1 | 286.0 |
| 287.5 | 288.3 | 287.8 | 288.3 |
| 290.3 | 290.6 | 291.9 | 290.5 |
| 299.3 | 299.7 | 299.5 | 299.3 |
| 300.1 | 306.9 | 300.6 | 301.0 |
| 320.8 | 322.3 | 321.1 | 323.3 |
| 323.5 | 324.1 | 325.2 | 326.3 |
| 327.4 | 329.4 | 333.8 | 336.6 |
| 340.9 | 346.1 | 342.6 | 352.4 |
| 356.1 | 358.1 | 356.1 | 359.6 |
| 363.0 | 364.6 | 369.1 | 363.5 |
| 385.3 | 390.0 | 387.4 | 386.4 |
| 392.0 | 403.7 | 396.0 | 392.3 |
| 406.8 | 407.5 | 409.6 | 406.8 |
| 410.2 | 410.2 | 426.0 | 410.4 |
| 438.7 | 440.2 | 442.4 | 438.8 |
| 443.3 | 445.1 | 453.5 | 446.9 |
| 455.1 | 458.2 | 455.9 | 462.5 |
| 473.1 | 474.8 | 478.1 | 474.1 |
| 487.8 | 487.8 | 506.7 | 492.3 |
| 506.7 | 509.6 | 519.9 | 518.2 |
| 520.0 | 522.2 | 521.2 | 522.6 |
| 525.2 | 525.6 | 530.6 | 532.5 |
| 532.9 | 536.9 | 534.4 | 533.9 |
| 536.9 | 543.4 | 543.5 | 536.9 |
| 546.1 | 551.8 | 565.6 | 569.0 |
| 572.7 | 576.9 | 577.7 | 576.6 |
| 579.6 | 601.2 | 582.9 | 595.0 |
| 602.8 | 608.1 | 616.4 | 602.8 |
| 619.9 | 627.9 | 626.7 | 626.7 |
| 632.3 | 639.2 | 643.7 | 647.4 |
| 647.8 | 668.7 | 667.2 | 665.0 |
| 672.1 | 686.9 | 688.4 | 672.1 |
| 689.5 | 691.8 | 695.5 | 689.9 |
| 705.1 | 706.6 | 714.0 | 715.0 |
| 716.7 | 718.5 | 718.2 | 743.0 |
| 748.5 | 757.4 | 749.7 | 766.9 |
| 774.7 | 789.2 | 777.6 | 777.3 |
| 871.4 | 907.8 | 871.8 | 884.1 |

The Lyddane–Sachs–Teller relation checks the bookkeeping: the product of the squared frequencies with the field, over that without it, has to equal ε(0)/ε∞ along q. Along x the product is 2.815, and 12.186/4.329 = 2.815. Along y the product is 2.870, and 12.027/4.191 = 2.870. Along z the product is 2.875, and 12.214/4.248 = 2.875.

Over all directions the highest polar vibration reaches 917 cm⁻¹, against 871 without the field.

## Error bars

The response was calculated again on the same structure on a mesh of 3×3×2, to see how much rests on the k-points. That run printed:

```
  ε∞ (high-frequency dielectric tensor):
        4.291484     0.001379    -0.117643
        0.001368     4.164597     0.078705
       -0.117634     0.078687     4.228516
  Born effective charges Z* (e; rows j = field, columns β = displacement):
    site 0:
        -1.11790    0.01266    0.05799
        -0.15352   -2.05370   -0.42767
        -0.02206   -0.52142   -2.62928
    site 1:
        -2.73895   -0.09875    0.97130
        -0.05177   -2.17484    0.57929
         0.75395    0.49429   -1.50667
    site 2:
        -2.18778    0.24813   -0.80264
         0.19015   -1.83604   -0.13172
        -0.96382   -0.14673   -2.53732
    site 3:
        -1.92772   -0.25853   -0.25915
        -0.24498   -2.31303    0.33383
        -0.38099    0.29897   -2.07587
    site 4:
        -2.96639    0.04608    1.17129
         0.18597   -1.31397    0.10638
         1.17271    0.16257   -1.67842
    site 5:
        -2.30240    0.03635    0.46617
        -0.16859   -1.77053   -0.16911
         0.40415   -0.35460   -2.51542
    site 6:
        -1.85180   -0.21680   -0.08286
        -0.25374   -2.31325    0.33024
        -0.38191    0.31847   -2.13230
    site 7:
        -1.84329   -0.37143    0.41652
        -0.34295   -2.35413   -0.47107
         0.37723   -0.32111   -2.06233
    site 8:
        -1.94472    0.93842   -0.49616
         0.84763   -3.07663   -0.25020
        -0.27021   -0.15708   -1.60330
    site 9:
        -2.32020    0.11170    1.03134
         0.32653   -1.63496    0.02287
         1.16318    0.08713   -2.56400
    site 10:
        -2.48092   -0.34772   -0.64498
        -0.49250   -1.99444    0.30454
        -0.35803    0.27086   -2.09299
    site 11:
        -1.84071   -0.46106    0.34186
        -0.28964   -2.34848   -0.43449
         0.33979   -0.28309   -2.04804
    site 12:
        -2.08828    0.27222   -0.92917
         0.08592   -1.69721   -0.32854
        -1.07377   -0.12721   -2.38632
    site 13:
         4.20797   -0.46665   -0.86576
        -0.13510    4.21135    0.48239
        -0.40086    0.56637    3.66932
    site 14:
         2.86883    0.21534   -0.20313
         0.06698    2.60414   -0.10383
        -0.21117   -0.06680    2.40827
    site 15:
         4.71064    0.04027    0.64024
        -0.14223    2.64299   -0.03098
         0.02236    0.27463    3.07175
    site 16:
         2.40633   -0.01741   -0.10519
         0.05735    2.60866   -0.09886
        -0.30454   -0.06440    2.56478
    site 17:
         4.56921    0.88621   -0.30687
         0.48415    4.79867   -0.02797
        -0.43971   -0.38507    5.42686
    site 18:
         4.32585   -0.36030   -0.14095
         0.04040    4.99507    0.21992
         0.29446   -0.02812    5.36727
    site 19:
         4.52224   -0.20873   -0.25986
        -0.01007    5.02036    0.09499
         0.27924   -0.01766    5.32400
  Z* charge neutrality: 1.646e-4 e pre-enforcement
```

Its mean ε∞ is 4.2282, and its Born charges differ from the first run's by at most 0.004 e. Our DFT code warns that this run's mesh is coarse for a field.

The mean of ε∞ is 4.26 ± 0.03. Worked out again, it changes by 0.028 with the field's response from the other k-mesh.

The mean static permittivity is 12.14 ± 0.03. Worked out again, it changes by 0.007 with every frequency raised by 0.02%, as the tests moved the first frozen mode, with its noise added in quadrature; by 0.026 with the field's response from the other k-mesh. In quadrature those give 0.027.

The error bars are numerical, and rounded up. They leave out the functional's own error, which is usually the larger, and all effects of temperature.

```
Our DFT code, HSE06 with spin, ε∞ and the Born charges: 20 atoms (P1 at rest), 3×3×2 k-points, 500 eV, 80 s on one NVIDIA H100 GPU
Our DFT code, HSE06 with spin, ε∞ and the Born charges on the finer mesh: 20 atoms (P1 at rest), 4×4×3 k-points, 500 eV, 172 s on one NVIDIA H100 GPU
```

## Limits

The static value is harmonic, at 0 K and fixed cell shape, and leaves out any conduction by ions or electrons.
